# The vibrations of K4TlSb6AuO18

The nominal charges in K4TlSb6AuO18 are K +1, Tl +1, Sb +5, Au +1 and O -2. These are the harmonic vibrations of its low states, in a learned interatomic potential.

## S1, at 0.0 meV/atom

Harmonic phonons, in a supercell of 60 atoms: the mean frequency is 10.70 THz and the highest 22.41 THz.
This small supercell only interpolates most wave vectors, so imaginary modes in it are weak evidence of instability. They came out at q = (0.5, 0, 0.5), 1.44i THz (its cell is too large to follow); q = (0.5, 0.5, 0.5), 1.10i THz (its cell is too large to follow); q = (0, 0.5, 0), 0.96i THz (its cell is too large to follow); q = (0.5, 0.5, 0), 0.76i THz (its cell is too large to follow).
On the mesh, 0.3% of the modes came out below 0.3i THz. Imaginary modes count as real in what follows.
The zero-point energy is 66.4 meV/atom. The vibrational free energy is 33.7 meV/atom at 300 K and -187.4 at 900 K, with entropies of 2.60 and 5.53 k per atom.

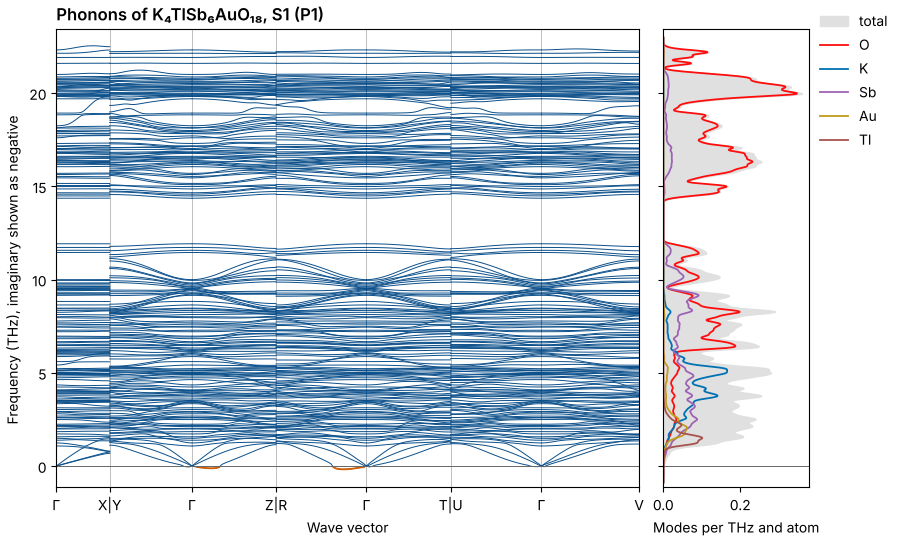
The phonon dispersion of S1, the lowest state, and its density of states by element, from finite displacements in a supercell of 480 atoms in the learned potential, with no splitting of longitudinal and transverse optical modes at Γ. A branch dips to 0.18i THz, but only where it is interpolated: at the wave vectors that the supercell holds, none is imaginary. The search's smaller supercell had given 1.44i THz at q = (0.5, 0, 0.5), which this one doesn't bear out. The top tenth of the frequency range, which ends near 22.5 THz, is 95% O by kinetic energy, and the lowest 15% of the modes are 31% Sb, 22% Tl, 18% K and 17% Au.

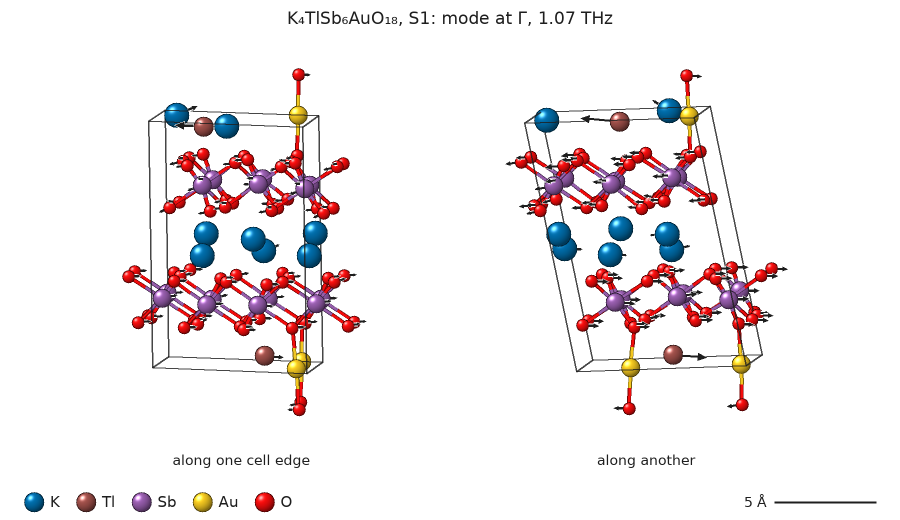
The lowest optical mode at Γ, in S1: 1.07 THz (36 cm⁻¹). By kinetic energy it is 56% Tl, 30% Sb and 11% O. The arrows give the atoms' displacements, much enlarged and seen along two edges of the cell. Those under 15% of the largest are left out.

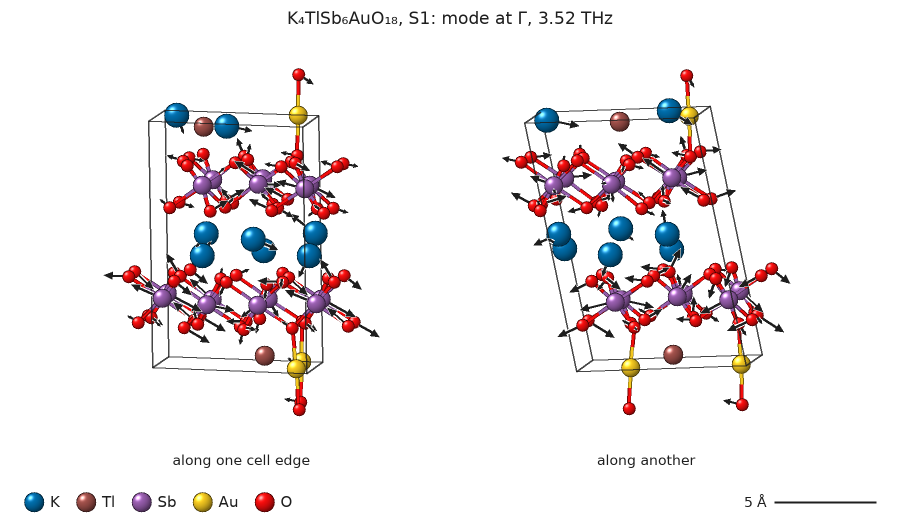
The mode at Γ in which Sb carries most of the motion, in S1: 3.52 THz (117 cm⁻¹). By kinetic energy it is 78% Sb and 13% O. The arrows give the atoms' displacements, much enlarged and seen along two edges of the cell. Those under 15% of the largest are left out.

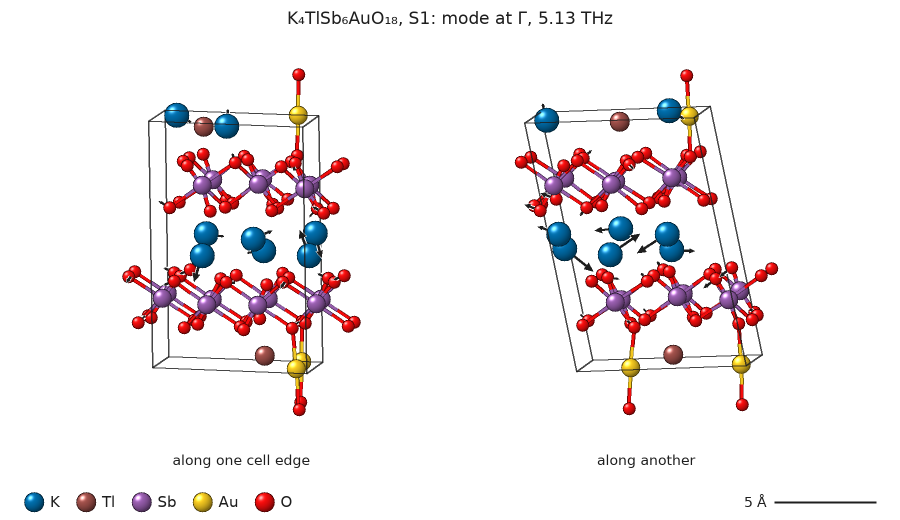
The mode at Γ in which K carries most of the motion, in S1: 5.13 THz (171 cm⁻¹). By kinetic energy it is 83% K. The arrows give the atoms' displacements, much enlarged and seen along two edges of the cell. Those under 15% of the largest are left out.

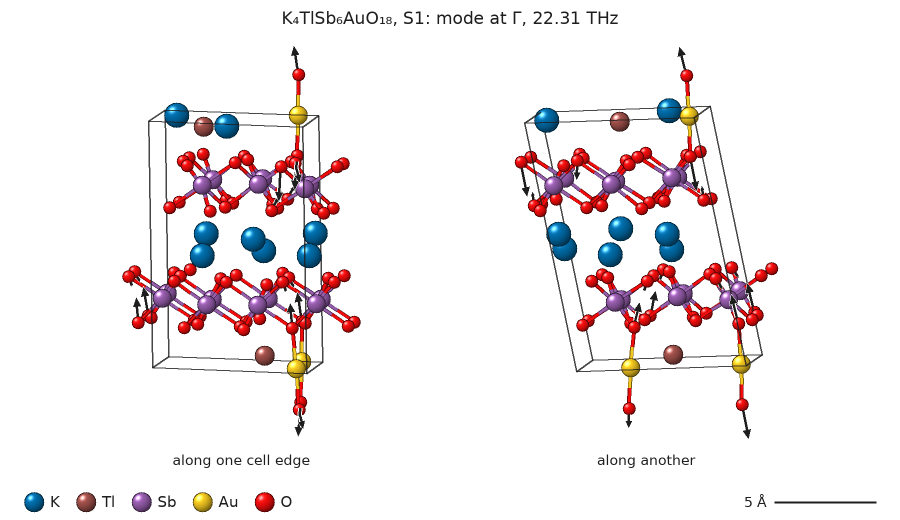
The highest mode at Γ, in S1: 22.31 THz (744 cm⁻¹). By kinetic energy it is 97% O. The arrows give the atoms' displacements, much enlarged and seen along two edges of the cell. Those under 15% of the largest are left out.

## S15, at +1.0 meV/atom

Harmonic phonons, in a supercell of 60 atoms: the mean frequency is 10.68 THz and the highest 22.44 THz.
This small supercell only interpolates most wave vectors, so imaginary modes in it are weak evidence of instability. They came out at q = (0.5, 0.5, 0.5), 1.90i THz (its cell is too large to follow); q = (0, 0.5, 0), 1.07i THz (its cell is too large to follow); q = (0, 0.5, 0.5), 1.06i THz (its cell is too large to follow); q = (0.5, 0.5, 0), 1.04i THz (its cell is too large to follow).
On the mesh, 0.6% of the modes came out below 0.3i THz. Imaginary modes count as real in what follows.
The zero-point energy is 66.3 meV/atom. The vibrational free energy is 33.9 meV/atom at 300 K and -186.6 at 900 K, with entropies of 2.59 and 5.52 k per atom.

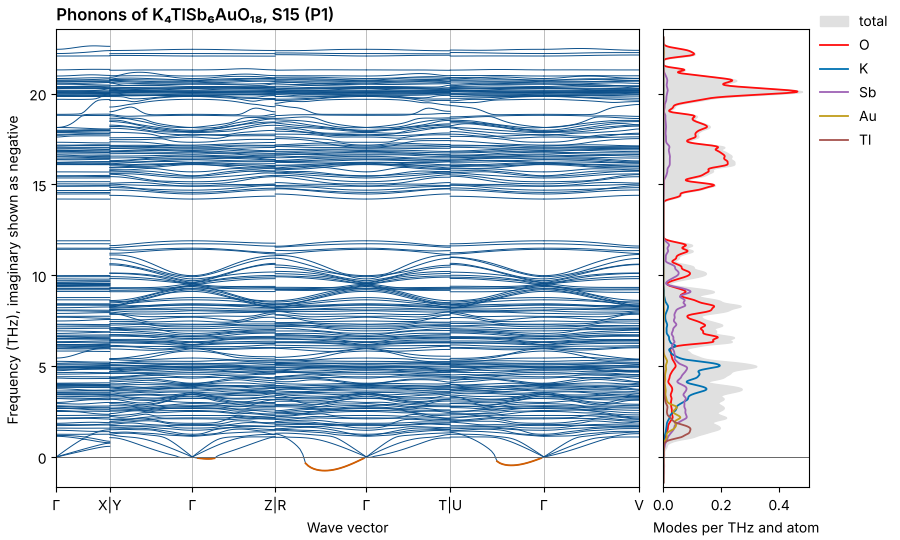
The phonon dispersion of S15, at +1.0 meV/atom, and its density of states by element, from finite displacements in a supercell of 480 atoms in the learned potential, with no splitting of longitudinal and transverse optical modes at Γ. A branch dips to 0.75i THz, but only where it is interpolated: at the wave vectors that the supercell holds, none is imaginary. The search's smaller supercell had given 1.90i THz at q = (0.5, 0.5, 0.5), which this one doesn't bear out. The top tenth of the frequency range, which ends near 22.6 THz, is 95% O by kinetic energy, and the lowest 15% of the modes are 32% Sb, 22% Tl, 17% K and 17% Au.

## S23, at +1.4 meV/atom

Harmonic phonons, in a supercell of 60 atoms: the mean frequency is 10.67 THz and the highest 22.72 THz.
This small supercell only interpolates most wave vectors, so imaginary modes in it are weak evidence of instability. They came out at q = (0.5, 0, 0.5), 1.61i THz (its cell is too large to follow); q = (0.5, 0.5, 0.5), 1.59i THz (its cell is too large to follow); q = (0, 0.5, 0.5), 1.32i THz (its cell is too large to follow); q = (0, 0.5, 0), 1.09i THz (its cell is too large to follow).
On the mesh, 0.7% of the modes came out below 0.3i THz. Imaginary modes count as real in what follows.
The zero-point energy is 66.3 meV/atom. The vibrational free energy is 33.6 meV/atom at 300 K and -187.3 at 900 K, with entropies of 2.60 and 5.53 k per atom.

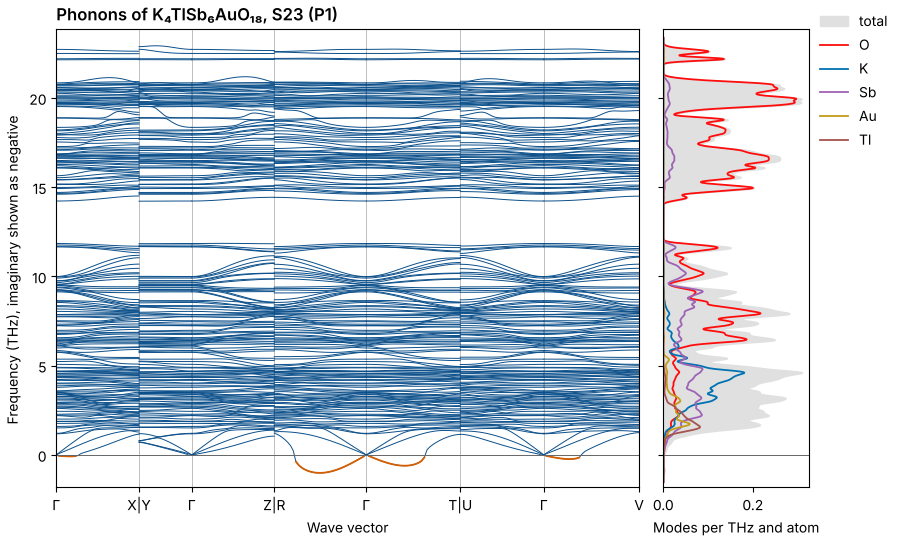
The phonon dispersion of S23, at +1.4 meV/atom, and its density of states by element, from finite displacements in a supercell of 480 atoms in the learned potential, with no splitting of longitudinal and transverse optical modes at Γ. A branch dips to 1.01i THz, but only where it is interpolated: at the wave vectors that the supercell holds, none is imaginary. The search's smaller supercell had given 1.61i THz at q = (0.5, 0, 0.5), which this one doesn't bear out. The top tenth of the frequency range, which ends near 22.9 THz, is 95% O by kinetic energy, and the lowest 15% of the modes are 30% Sb, 22% K, 21% Tl and 16% Au.
